# Optical properties: Eu3LuMg, polymorph F2

Eu3LuMg is treated as an alloy, with no charges.

Values are for ordering F2-1 (Aem2) alone. It stands for 100% of this polymorph's weight at 300 K, which includes any orderings that have no DFT of their own.

### Set-up

The cell has 30 atoms, and these vectors in Å, which fix the axes x, y and z and all fractional coordinates: a₁ = (0.0000, -5.5043, 0.0000); a₂ = (5.6963, 0.0000, 0.0000); a₃ = (0.0000, 2.7521, 33.3551). The ground state is that of r²SCAN+rVV10 in VASP, at 600 eV on a 4×4×1 mesh, with 468 valence electrons. A Hubbard U − J of 3.2 eV on the f shell of Eu is added, as calculated in VASP for this composition, chosen within the range tried to match HSE06's moment, and the structure is kept as it was relaxed, without a U and with the relaxation's own spins. That relaxation ended with no gap. The spins are in the lowest collinear order that was found for a cell of 30 atoms, with opposed sublattices.

```
       N       E                     dE             d eps       ncg     rms          rms(c)
DAV:   1    -0.939099520024E+03   -0.93910E+03   -0.27584E-03 18990   0.948E-02    0.206E-01
DAV:   2    -0.939099300314E+03    0.21971E-03   -0.14684E-03 18240   0.295E-01    0.142E-01
DAV:   3    -0.939099419722E+03   -0.11941E-03   -0.12816E-03 17850   0.154E-01    0.194E-01
DAV:   4    -0.939099258282E+03    0.16144E-03   -0.63634E-04 16110   0.110E-01    0.524E-02
DAV:   5    -0.939099273184E+03   -0.14902E-04   -0.69987E-05 16320   0.294E-02    0.473E-02
DAV:   6    -0.939099274221E+03   -0.10368E-05   -0.43648E-05 10950   0.311E-02
   1 F= -.93909927E+03 E0= -.93902343E+03  d E =-.151680E+00  mag=   -12.7692
```

Its density was then held while many empty bands were found on other meshes. ε₂ is the sum of the squared dipoles of all the vertical transitions at each energy, broadened by Gaussians of 0.2 eV, and ε₁ follows from it by the Kramers–Kronig relation. This treats electrons and holes as independent, so it has no excitons, no local fields and no transitions that need a phonon. These are the optical run's main settings.

```
ENCUT = 600
NBANDS = 532
ISMEAR = 0
SIGMA = 0.2
ISPIN = 2
LDAU = True
LDAUL = -1 3 -1
LDAUU = 0.0 3.2 0.0
METAGGA = R2SCAN
LUSE_VDW = True
BPARAM = 11.95
CPARAM = 0.0093
ICHARG = 11
LOPTICS = True
OMEGAMAX = 120
NEDOS = 12001
CSHIFT = 0.01
```

### Convergence

Bands cross the Fermi level, so there is no gap, and the free electrons screen light with a plasma energy ωp, which their velocities at the Fermi level set. A run is complete up to its top band's lowest level, measured from the Fermi level, and VASP rounds the number of bands up to suit its processors.

On the 2×2×2 mesh VASP gives this tensor of ωp², in eV²:

```
 plasma frequency squared (from intraband transitions)
       0.000       0.000       0.000
       0.000       1.573       0.000
       0.000       0.000       0.032
```

On the 3×2×2 mesh VASP gives this tensor of ωp², in eV²:

```
 plasma frequency squared (from intraband transitions)
       0.000       0.000       0.000
       0.000       5.900       0.000
       0.000       0.000       0.489
```

On the 3×3×2 mesh VASP gives this tensor of ωp², in eV²:

```
 plasma frequency squared (from intraband transitions)
       4.753       0.000       0.000
       0.000       5.228       0.000
       0.000       0.000       0.227
```

| Mesh | Distinct points | Bands | Complete to (eV) | ωp² along x (eV²) | Along y | Along z |
| --- | --- | --- | --- | --- | --- | --- |
| 2×2×2 | 6 | 540 | 15.69 | 0.00 | 1.57 | 0.03 |
| 3×2×2 | 8 | 540 | 15.71 | 0.00 | 5.90 | 0.49 |
| 3×3×2 | 8 | 540 | 15.64 | 4.75 | 5.23 | 0.23 |

A metal's sums are rough, so the meshes are averaged. The free electrons add −ωp² / (ω (ω + iγ)) to the tensor, with an assumed damping γ of 0.1 eV. VASP's mean ωp² is 2.022 eV², whose root is 1.42 eV.

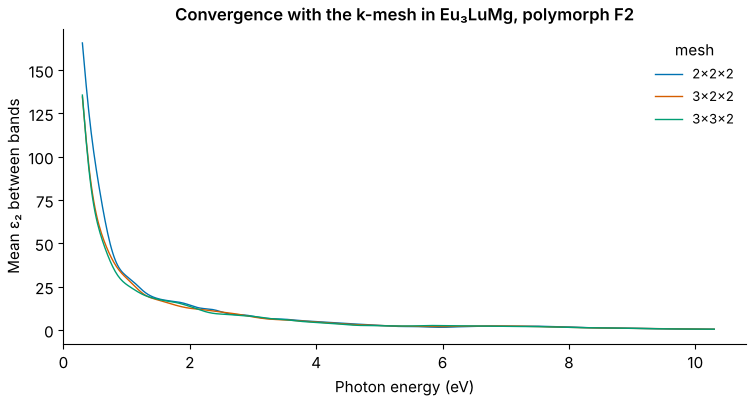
The mean ε₂ of transitions between bands on each k-mesh, as calculated, with no shift and no further smoothing.

### The spectrum

 These are rows of VASP's imaginary part, every 0.1 eV and then every 0.5, on the 3×3×2 mesh, which has only the transitions between bands.

```
  frequency dependent IMAGINARY DIELECTRIC FUNCTION (independent particle, no local field effects) density-density
     E(ev)      X         Y         Z
    0.100000  170.613230  143.474633   79.158451
    0.200000  214.226801  181.978896  110.750443
    0.300000  163.876469  140.365079  102.612489
    0.400000  106.467249   91.261013   84.034482
    0.500000   73.135392   63.213439   67.775273
    0.600000   56.379813   49.730351   54.610606
    0.700000   45.452747   40.318318   44.099503
    0.800000   36.755082   32.209289   36.388270
    0.900000   30.946686   27.072519   30.717723
    1.000000   27.516218   25.132891   26.114810
    1.100000   24.388858   24.309391   22.730488
    1.200000   20.921763   22.826321   20.990073
    1.300000   18.111401   20.703405   20.671332
    1.400000   16.395189   18.663485   20.891672
    1.500000   15.249926   17.151805   20.784551
    1.600000   14.321108   16.234376   20.391202
    1.700000   13.575176   15.595570   20.056692
    1.800000   12.867064   14.817589   19.524465
    1.900000   12.135912   13.647194   18.553788
    2.000000   11.477640   12.201026   17.221746
    2.100000   10.839735   10.941723   15.391136
    2.200000   10.106473   10.202352   13.128219
    2.300000    9.406374    9.917166   11.065974
    2.400000    8.992250    9.823783    9.697760
    2.500000    8.881283    9.751310    8.970824
    2.600000    8.832362    9.684679    8.453733
    2.700000    8.665655    9.626155    7.813547
    2.800000    8.371168    9.495292    7.300648
    2.900000    7.955773    9.146307    7.336332
    3.000000    7.445762    8.494248    7.715577
    3.100000    6.942037    7.691782    7.752431
    3.200000    6.594940    7.058050    7.162439
    3.300000    6.526693    6.715222    6.302209
    3.400000    6.669932    6.484842    5.598026
    3.500000    6.710525    6.135966    5.202888
    3.600000    6.347847    5.602916    5.056726
    3.700000    5.638149    5.038975    5.031492
    3.800000    4.920328    4.636583    5.048904
    3.900000    4.427065    4.396993    5.001371
    4.000000    4.160169    4.182206    4.776404
    4.100000    4.036401    3.927292    4.455116
    4.200000    3.939109    3.673129    4.143881
    4.300000    3.734190    3.445688    3.805800
    4.400000    3.390661    3.217992    3.455957
    4.500000    3.010074    2.957230    3.181192
    4.600000    2.720094    2.688857    3.001545
    4.700000    2.575371    2.502875    2.889665
    4.800000    2.523262    2.443926    2.815577
    4.900000    2.477485    2.458139    2.752517
    5.000000    2.407894    2.470326    2.669330
    5.100000    2.356735    2.446603    2.535257
    5.200000    2.369472    2.390933    2.365881
    5.300000    2.408891    2.327908    2.240212
    5.400000    2.412032    2.294108    2.219962
    5.500000    2.415795    2.339989    2.275941
    5.600000    2.512022    2.497076    2.328664
    5.700000    2.684115    2.705999    2.309912
    5.800000    2.807568    2.838204    2.208093
    5.900000    2.819177    2.826572    2.081451
    6.000000    2.779993    2.726155    1.987342
    6.100000    2.757175    2.624936    1.930805
    6.200000    2.734863    2.547588    1.898559
    6.300000    2.675190    2.480113    1.900188
    6.400000    2.569085    2.409820    1.959723
    6.500000    2.418195    2.312316    2.092398
    6.600000    2.260463    2.184429    2.270818
    6.700000    2.158460    2.070268    2.392971
    6.800000    2.122346    1.999135    2.375175
    6.900000    2.108507    1.959824    2.264193
    7.000000    2.088314    1.951467    2.159648
    7.100000    2.076122    1.976928    2.092378
    7.200000    2.097902    1.993935    2.040207
    7.300000    2.146930    1.964283    1.991958
    7.400000    2.168861    1.905536    1.957207
    7.500000    2.119237    1.847936    1.938481
    7.600000    2.012832    1.797549    1.921032
    7.700000    1.885448    1.736661    1.887417
    7.800000    1.752468    1.650677    1.822627
    7.900000    1.616569    1.558550    1.728686
    8.000000    1.487176    1.488564    1.632483
    8.100000    1.383213    1.440836    1.548139
    8.200000    1.317229    1.397691    1.459048
    8.300000    1.283410    1.349819    1.356367
    8.400000    1.265270    1.306282    1.255047
    8.500000    1.248087    1.277957    1.167840
    8.600000    1.220455    1.257781    1.094659
    8.700000    1.175812    1.239012    1.033976
    8.800000    1.116628    1.221764    0.989291
    8.900000    1.049524    1.184562    0.960039
    9.000000    0.979526    1.100158    0.933266
    9.100000    0.909019    0.981633    0.894839
    9.200000    0.840722    0.868346    0.846659
    9.300000    0.783986    0.786133    0.803677
    9.400000    0.749270    0.739169    0.773155
    9.500000    0.735073    0.717461    0.744889
    9.600000    0.725438    0.702977    0.705860
    9.700000    0.701447    0.675927    0.654854
    9.800000    0.659916    0.628107    0.597884
    9.900000    0.612912    0.568942    0.545711
   10.000000    0.568323    0.514884    0.511244
   10.100000    0.527968    0.476725    0.495834
   10.200000    0.494847    0.455925    0.489806
   10.300000    0.470528    0.447682    0.484815
   10.500000    0.444564    0.435893    0.467812
   11.000000    0.372667    0.358552    0.425632
   11.500000    0.369706    0.300756    0.378567
   12.000000    0.330259    0.325745    0.363050
   12.500000    0.255933    0.249819    0.294246
   13.000000    0.229852    0.240124    0.249506
   13.500000    0.197044    0.223633    0.210989
   14.000000    0.160456    0.180495    0.188018
   14.500000    0.164962    0.175137    0.175717
   15.000000    0.153756    0.157339    0.153376
   15.500000    0.137761    0.131560    0.125894
```

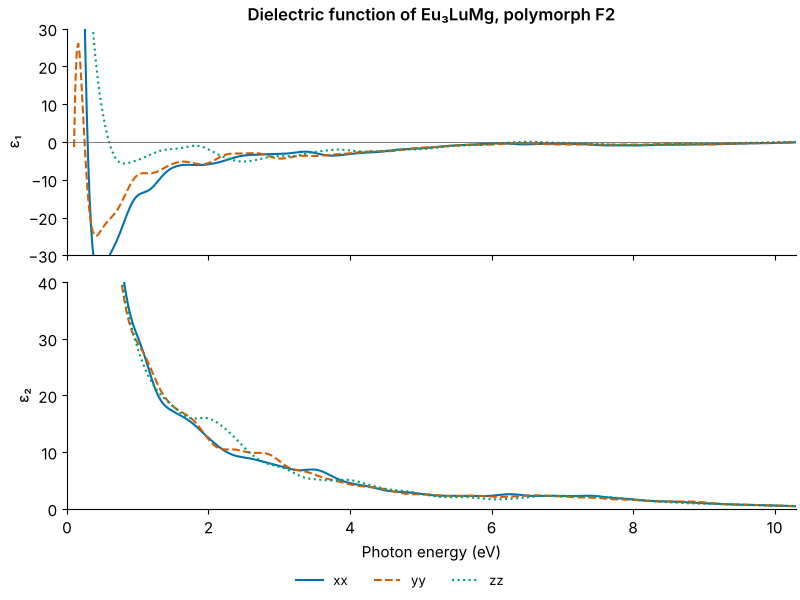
The real (top) and imaginary (bottom) diagonal parts of the dielectric tensor from independent transitions in r²SCAN+rVV10+U, with the free electrons' term. It is drawn from 0.1 eV, with the scales cut.

The table gives the tensor that results, in the axes above, each value as a mean over 0.02 eV. The complex index is n + ik = √ε, the absorption coefficient is α = 4πk/λ, and the reflectance face on is |(√ε − 1)/(√ε + 1)|². In the table n, k and α are those of the mean of the tensor's diagonal, and R is the mean over its three principal polarisations.

| Energy (eV) | ε₁ xx | ε₁ yy | ε₁ zz | ε₂ xx | ε₂ yy | ε₂ zz | n | k | α (1/µm) | R (%) |
| --- | --- | --- | --- | --- | --- | --- | --- | --- | --- | --- |
| 0.2 | 90.55 | 17.39 | 94.04 | 267.97 | 209.59 | 107.66 | 11.698 | 8.338 | 16.90 | 79.3 |
| 0.3 | -4.86 | -14.95 | 49.47 | 201.19 | 151.70 | 103.14 | 9.006 | 8.439 | 25.66 | 78.5 |
| 0.4 | -33.25 | -24.87 | 22.86 | 132.98 | 104.51 | 87.55 | 6.973 | 7.770 | 31.50 | 77.2 |
| 0.5 | -33.68 | -22.87 | 8.34 | 91.73 | 76.36 | 72.54 | 5.733 | 6.996 | 35.45 | 75.6 |
| 0.6 | -30.06 | -20.50 | -0.23 | 68.09 | 59.45 | 59.66 | 4.885 | 6.387 | 38.84 | 74.0 |
| 0.7 | -26.29 | -18.30 | -4.62 | 52.04 | 46.93 | 48.26 | 4.204 | 5.837 | 41.42 | 72.5 |
| 0.8 | -21.58 | -14.91 | -5.70 | 40.74 | 37.61 | 39.24 | 3.714 | 5.278 | 42.79 | 70.3 |
| 0.9 | -16.89 | -11.11 | -5.38 | 34.02 | 32.00 | 32.90 | 3.440 | 4.792 | 43.71 | 67.8 |
| 1.0 | -14.17 | -8.75 | -4.77 | 30.30 | 29.22 | 28.29 | 3.276 | 4.468 | 45.28 | 65.7 |
| 1.1 | -13.27 | -8.27 | -4.00 | 26.83 | 27.07 | 24.82 | 3.088 | 4.248 | 47.37 | 64.4 |
| 1.2 | -12.15 | -8.27 | -3.17 | 22.85 | 24.28 | 22.26 | 2.878 | 4.018 | 48.87 | 63.1 |
| 1.3 | -10.05 | -7.63 | -2.44 | 19.69 | 21.47 | 20.48 | 2.730 | 3.763 | 49.58 | 61.2 |
| 1.4 | -8.01 | -6.61 | -2.03 | 18.03 | 19.42 | 19.21 | 2.658 | 3.552 | 50.41 | 59.3 |
| 1.5 | -6.77 | -5.75 | -1.88 | 17.18 | 18.08 | 18.06 | 2.609 | 3.407 | 51.79 | 57.8 |
| 1.6 | -6.19 | -5.26 | -1.66 | 16.50 | 17.20 | 16.97 | 2.557 | 3.303 | 53.56 | 56.7 |
| 1.7 | -6.04 | -5.27 | -1.27 | 15.76 | 16.47 | 16.19 | 2.498 | 3.230 | 55.66 | 56.1 |
| 1.8 | -6.10 | -5.65 | -0.99 | 14.82 | 15.45 | 15.93 | 2.421 | 3.180 | 58.01 | 55.9 |
| 1.9 | -6.10 | -5.92 | -1.20 | 13.67 | 13.93 | 16.00 | 2.322 | 3.130 | 60.28 | 55.9 |
| 2.0 | -5.92 | -5.57 | -1.99 | 12.50 | 12.25 | 15.93 | 2.213 | 3.064 | 62.12 | 55.7 |
| 2.1 | -5.58 | -4.65 | -3.00 | 11.41 | 11.01 | 15.40 | 2.115 | 2.981 | 63.44 | 55.0 |
| 2.2 | -5.10 | -3.68 | -3.87 | 10.45 | 10.51 | 14.49 | 2.041 | 2.895 | 64.55 | 53.9 |
| 2.3 | -4.51 | -3.13 | -4.55 | 9.73 | 10.47 | 13.41 | 1.982 | 2.827 | 65.90 | 53.1 |
| 2.4 | -3.96 | -3.04 | -5.03 | 9.29 | 10.40 | 12.18 | 1.917 | 2.772 | 67.43 | 52.6 |
| 2.5 | -3.58 | -3.04 | -5.18 | 9.06 | 10.13 | 10.87 | 1.848 | 2.711 | 68.70 | 52.1 |
| 2.6 | -3.43 | -2.95 | -5.00 | 8.84 | 9.89 | 9.70 | 1.791 | 2.646 | 69.73 | 51.6 |
| 2.7 | -3.36 | -2.99 | -4.65 | 8.54 | 9.86 | 8.76 | 1.747 | 2.592 | 70.93 | 51.1 |
| 2.8 | -3.27 | -3.40 | -4.22 | 8.21 | 9.80 | 8.10 | 1.703 | 2.556 | 72.53 | 50.9 |
| 2.9 | -3.20 | -4.02 | -3.87 | 7.91 | 9.34 | 7.69 | 1.643 | 2.529 | 74.34 | 50.9 |
| 3.0 | -3.16 | -4.39 | -3.74 | 7.58 | 8.43 | 7.41 | 1.566 | 2.493 | 75.80 | 51.0 |
| 3.1 | -3.07 | -4.26 | -3.78 | 7.22 | 7.51 | 6.98 | 1.488 | 2.432 | 76.43 | 50.8 |
| 3.2 | -2.87 | -3.88 | -3.74 | 6.90 | 6.97 | 6.36 | 1.432 | 2.355 | 76.37 | 50.1 |
| 3.3 | -2.63 | -3.66 | -3.43 | 6.79 | 6.73 | 5.74 | 1.405 | 2.284 | 76.40 | 49.0 |
| 3.4 | -2.59 | -3.68 | -2.99 | 6.88 | 6.46 | 5.36 | 1.391 | 2.241 | 77.24 | 48.3 |
| 3.5 | -2.89 | -3.70 | -2.63 | 6.91 | 6.03 | 5.20 | 1.362 | 2.220 | 78.75 | 48.2 |
| 3.6 | -3.33 | -3.59 | -2.40 | 6.62 | 5.58 | 5.09 | 1.312 | 2.197 | 80.16 | 48.3 |
| 3.7 | -3.60 | -3.43 | -2.19 | 6.04 | 5.22 | 5.00 | 1.256 | 2.156 | 80.87 | 48.2 |
| 3.8 | -3.60 | -3.29 | -2.01 | 5.40 | 4.92 | 5.02 | 1.213 | 2.107 | 81.16 | 47.9 |
| 3.9 | -3.42 | -3.17 | -2.04 | 4.89 | 4.60 | 5.12 | 1.179 | 2.066 | 81.67 | 47.8 |
| 4.0 | -3.19 | -3.00 | -2.27 | 4.52 | 4.29 | 5.07 | 1.140 | 2.029 | 82.24 | 47.8 |
| 4.1 | -2.98 | -2.77 | -2.47 | 4.27 | 4.06 | 4.81 | 1.101 | 1.988 | 82.60 | 47.5 |
| 4.2 | -2.85 | -2.59 | -2.55 | 4.07 | 3.92 | 4.47 | 1.065 | 1.949 | 82.98 | 47.2 |
| 4.3 | -2.78 | -2.51 | -2.55 | 3.82 | 3.81 | 4.12 | 1.024 | 1.913 | 83.37 | 47.2 |
| 4.4 | -2.66 | -2.49 | -2.46 | 3.51 | 3.66 | 3.78 | 0.977 | 1.869 | 83.33 | 47.2 |
| 4.5 | -2.44 | -2.48 | -2.30 | 3.23 | 3.41 | 3.51 | 0.934 | 1.812 | 82.65 | 46.8 |
| 4.6 | -2.19 | -2.39 | -2.14 | 3.06 | 3.10 | 3.34 | 0.904 | 1.749 | 81.56 | 45.9 |
| 4.7 | -1.99 | -2.18 | -2.05 | 2.98 | 2.81 | 3.22 | 0.887 | 1.692 | 80.59 | 44.8 |
| 4.8 | -1.88 | -1.91 | -2.02 | 2.90 | 2.63 | 3.08 | 0.873 | 1.643 | 79.94 | 43.8 |
| 4.9 | -1.80 | -1.67 | -1.99 | 2.78 | 2.56 | 2.87 | 0.857 | 1.598 | 79.35 | 42.9 |
| 5.0 | -1.70 | -1.50 | -1.91 | 2.62 | 2.56 | 2.63 | 0.839 | 1.552 | 78.63 | 42.0 |
| 5.1 | -1.55 | -1.43 | -1.78 | 2.46 | 2.53 | 2.40 | 0.820 | 1.502 | 77.66 | 41.1 |
| 5.2 | -1.35 | -1.37 | -1.59 | 2.35 | 2.43 | 2.19 | 0.805 | 1.444 | 76.10 | 39.8 |
| 5.3 | -1.16 | -1.25 | -1.35 | 2.30 | 2.30 | 2.06 | 0.805 | 1.379 | 74.07 | 37.7 |
| 5.4 | -1.02 | -1.06 | -1.13 | 2.29 | 2.22 | 2.03 | 0.824 | 1.323 | 72.39 | 35.2 |
| 5.5 | -0.90 | -0.90 | -0.99 | 2.28 | 2.23 | 2.05 | 0.850 | 1.286 | 71.67 | 33.1 |
| 5.6 | -0.80 | -0.80 | -0.93 | 2.26 | 2.28 | 2.06 | 0.870 | 1.265 | 71.79 | 31.8 |
| 5.7 | -0.71 | -0.77 | -0.91 | 2.26 | 2.31 | 2.01 | 0.876 | 1.250 | 72.24 | 31.2 |
| 5.8 | -0.62 | -0.77 | -0.86 | 2.24 | 2.29 | 1.90 | 0.871 | 1.229 | 72.23 | 30.6 |
| 5.9 | -0.51 | -0.75 | -0.75 | 2.24 | 2.22 | 1.77 | 0.869 | 1.193 | 71.34 | 29.6 |
| 6.0 | -0.39 | -0.68 | -0.57 | 2.30 | 2.13 | 1.68 | 0.883 | 1.152 | 70.06 | 27.8 |
| 6.1 | -0.34 | -0.56 | -0.38 | 2.42 | 2.08 | 1.66 | 0.915 | 1.124 | 69.48 | 26.0 |
| 6.2 | -0.40 | -0.44 | -0.21 | 2.54 | 2.10 | 1.71 | 0.947 | 1.117 | 70.19 | 24.8 |
| 6.3 | -0.54 | -0.36 | -0.08 | 2.56 | 2.17 | 1.78 | 0.967 | 1.123 | 71.69 | 24.4 |
| 6.4 | -0.64 | -0.34 | 0.02 | 2.46 | 2.25 | 1.88 | 0.975 | 1.127 | 73.12 | 24.4 |
| 6.5 | -0.63 | -0.37 | 0.07 | 2.32 | 2.32 | 2.02 | 0.983 | 1.129 | 74.38 | 24.5 |
| 6.6 | -0.55 | -0.43 | 0.05 | 2.25 | 2.37 | 2.16 | 0.992 | 1.138 | 76.11 | 24.7 |
| 6.7 | -0.49 | -0.52 | -0.05 | 2.25 | 2.36 | 2.25 | 0.990 | 1.155 | 78.42 | 25.3 |
| 6.8 | -0.48 | -0.60 | -0.15 | 2.28 | 2.30 | 2.24 | 0.975 | 1.167 | 80.45 | 25.9 |
| 6.9 | -0.51 | -0.65 | -0.19 | 2.29 | 2.22 | 2.21 | 0.958 | 1.169 | 81.75 | 26.4 |
| 7.0 | -0.54 | -0.67 | -0.20 | 2.26 | 2.15 | 2.21 | 0.945 | 1.166 | 82.76 | 26.6 |
| 7.1 | -0.54 | -0.67 | -0.25 | 2.23 | 2.07 | 2.24 | 0.935 | 1.165 | 83.86 | 26.8 |
| 7.2 | -0.53 | -0.65 | -0.33 | 2.24 | 2.02 | 2.24 | 0.927 | 1.167 | 85.17 | 27.1 |
| 7.3 | -0.57 | -0.65 | -0.40 | 2.28 | 1.99 | 2.20 | 0.918 | 1.176 | 86.99 | 27.5 |
| 7.4 | -0.69 | -0.69 | -0.45 | 2.29 | 1.96 | 2.17 | 0.899 | 1.191 | 89.29 | 28.5 |
| 7.5 | -0.83 | -0.73 | -0.52 | 2.21 | 1.89 | 2.14 | 0.866 | 1.201 | 91.31 | 29.7 |
| 7.6 | -0.90 | -0.75 | -0.61 | 2.07 | 1.79 | 2.09 | 0.827 | 1.199 | 92.34 | 30.8 |
| 7.7 | -0.91 | -0.72 | -0.70 | 1.93 | 1.69 | 2.01 | 0.792 | 1.185 | 92.46 | 31.4 |
| 7.8 | -0.90 | -0.68 | -0.77 | 1.83 | 1.64 | 1.89 | 0.765 | 1.169 | 92.41 | 31.7 |
| 7.9 | -0.91 | -0.67 | -0.81 | 1.76 | 1.62 | 1.76 | 0.739 | 1.158 | 92.75 | 32.3 |
| 8.0 | -0.93 | -0.70 | -0.82 | 1.65 | 1.56 | 1.63 | 0.705 | 1.146 | 92.88 | 33.1 |
| 8.1 | -0.91 | -0.71 | -0.80 | 1.51 | 1.46 | 1.51 | 0.668 | 1.120 | 91.91 | 33.8 |
| 8.2 | -0.84 | -0.67 | -0.77 | 1.41 | 1.36 | 1.40 | 0.643 | 1.083 | 90.02 | 33.6 |
| 8.3 | -0.77 | -0.60 | -0.74 | 1.36 | 1.30 | 1.31 | 0.631 | 1.049 | 88.24 | 32.9 |
| 8.4 | -0.74 | -0.53 | -0.70 | 1.34 | 1.27 | 1.22 | 0.624 | 1.023 | 87.10 | 32.2 |
| 8.5 | -0.74 | -0.49 | -0.65 | 1.29 | 1.28 | 1.14 | 0.617 | 1.003 | 86.44 | 31.9 |
| 8.6 | -0.73 | -0.48 | -0.61 | 1.23 | 1.28 | 1.08 | 0.607 | 0.987 | 86.00 | 31.9 |
| 8.7 | -0.71 | -0.49 | -0.56 | 1.16 | 1.29 | 1.01 | 0.595 | 0.971 | 85.66 | 32.0 |
| 8.8 | -0.69 | -0.54 | -0.51 | 1.09 | 1.28 | 0.95 | 0.580 | 0.957 | 85.36 | 32.2 |
| 8.9 | -0.65 | -0.62 | -0.45 | 1.03 | 1.23 | 0.91 | 0.561 | 0.942 | 84.96 | 32.6 |
| 9.0 | -0.62 | -0.67 | -0.40 | 0.97 | 1.11 | 0.89 | 0.538 | 0.922 | 84.13 | 33.0 |
| 9.1 | -0.58 | -0.66 | -0.37 | 0.93 | 0.97 | 0.87 | 0.515 | 0.896 | 82.64 | 33.4 |
| 9.2 | -0.56 | -0.60 | -0.35 | 0.88 | 0.85 | 0.84 | 0.496 | 0.865 | 80.66 | 33.5 |
| 9.3 | -0.53 | -0.51 | -0.34 | 0.82 | 0.78 | 0.80 | 0.481 | 0.832 | 78.39 | 33.3 |
| 9.4 | -0.48 | -0.44 | -0.32 | 0.75 | 0.75 | 0.75 | 0.471 | 0.797 | 75.94 | 32.7 |
| 9.5 | -0.42 | -0.39 | -0.28 | 0.71 | 0.72 | 0.70 | 0.466 | 0.764 | 73.53 | 31.7 |
| 9.6 | -0.37 | -0.36 | -0.24 | 0.70 | 0.70 | 0.65 | 0.465 | 0.735 | 71.50 | 30.7 |
| 9.7 | -0.35 | -0.34 | -0.19 | 0.68 | 0.67 | 0.62 | 0.462 | 0.711 | 69.93 | 30.0 |
| 9.8 | -0.33 | -0.32 | -0.16 | 0.64 | 0.64 | 0.59 | 0.453 | 0.688 | 68.31 | 29.8 |
| 9.9 | -0.31 | -0.29 | -0.12 | 0.59 | 0.59 | 0.56 | 0.441 | 0.658 | 66.03 | 29.6 |
| 10.0 | -0.27 | -0.26 | -0.07 | 0.54 | 0.54 | 0.53 | 0.432 | 0.621 | 62.98 | 29.1 |
| 10.1 | -0.22 | -0.21 | -0.03 | 0.50 | 0.49 | 0.51 | 0.431 | 0.581 | 59.52 | 27.9 |
| 10.2 | -0.16 | -0.16 | 0.01 | 0.47 | 0.45 | 0.50 | 0.437 | 0.542 | 56.07 | 26.1 |
| 10.5 | -0.03 | -0.01 | 0.10 | 0.44 | 0.40 | 0.46 | 0.476 | 0.455 | 48.45 | 20.4 |
| 11.0 | 0.12 | 0.14 | 0.24 | 0.37 | 0.34 | 0.42 | 0.537 | 0.348 | 38.77 | 13.8 |
| 11.5 | 0.26 | 0.32 | 0.35 | 0.35 | 0.29 | 0.37 | 0.619 | 0.271 | 31.64 | 8.2 |
| 12.0 | 0.34 | 0.41 | 0.43 | 0.32 | 0.30 | 0.36 | 0.672 | 0.245 | 29.80 | 5.9 |
| 12.5 | 0.43 | 0.50 | 0.49 | 0.25 | 0.25 | 0.30 | 0.715 | 0.186 | 23.55 | 3.9 |
| 13.0 | 0.54 | 0.59 | 0.58 | 0.22 | 0.24 | 0.25 | 0.772 | 0.156 | 20.51 | 2.4 |
| 13.5 | 0.62 | 0.66 | 0.65 | 0.19 | 0.23 | 0.21 | 0.814 | 0.130 | 17.76 | 1.6 |
| 14.0 | 0.70 | 0.71 | 0.74 | 0.18 | 0.20 | 0.21 | 0.854 | 0.115 | 16.25 | 1.0 |
| 14.5 | 0.77 | 0.78 | 0.80 | 0.17 | 0.17 | 0.17 | 0.891 | 0.095 | 13.98 | 0.6 |
| 15.0 | 0.84 | 0.86 | 0.86 | 0.15 | 0.15 | 0.15 | 0.928 | 0.079 | 12.00 | 0.3 |
| 15.5 | 0.92 | 0.93 | 0.95 | 0.14 | 0.13 | 0.12 | 0.968 | 0.067 | 10.59 | 0.1 |

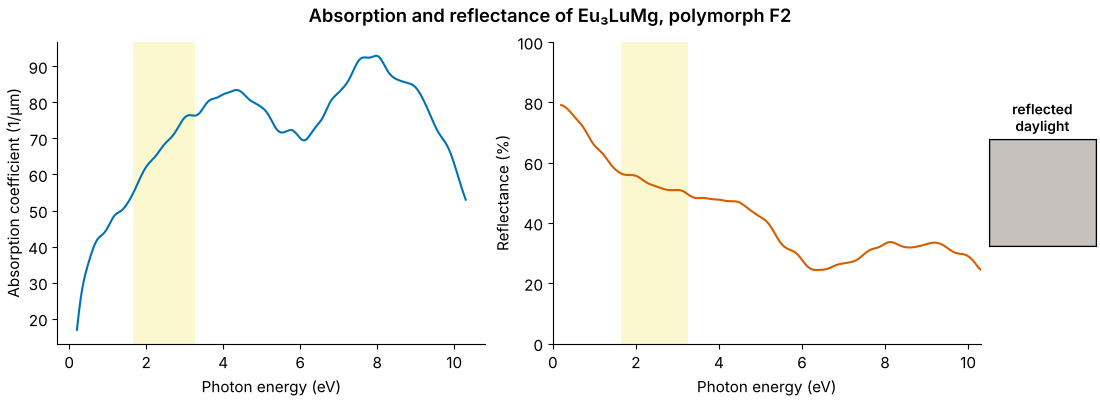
The absorption coefficient of the mean permittivity (left), and the reflectance face on as a mean over polarisations, smoothed by 0.05 eV (middle). Yellow marks the visible range. The square is the colour of reflected daylight.

Reflected daylight has the CIELAB coordinates L* 78, a* 1, b* 3, which is light grey.

### Energy loss and films

A fast electron loses energy in proportion to −Im(1/ε), which peaks at a plasmon, where ε₁ passes through zero. A peak at which ε₁ stays far from zero comes from transitions between bands, and the main plasmon can lie above the range shown. Local fields, which are left out, move such peaks.

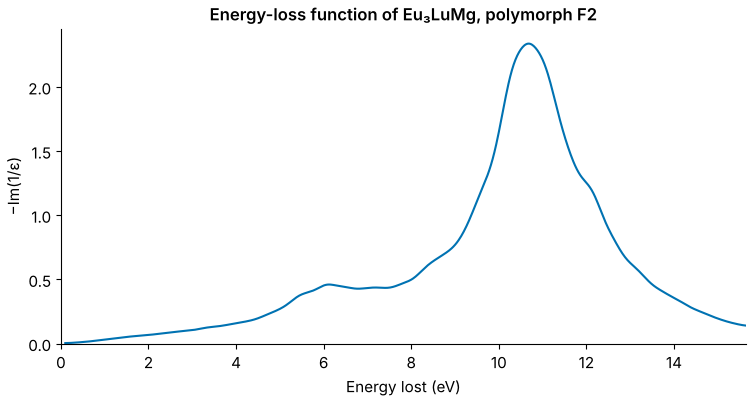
The loss function of the mean permittivity, as fast electrons would see it at small angles, smoothed by 0.1 eV.

| Peak (eV) | −Im(1/ε) | ε₁ there | ε₂ there |
| --- | --- | --- | --- |
| 10.68 | 2.34 | 0.08 | 0.41 |

A free-standing film of thickness d passes the share |(1 − r²) e^(iδ) / (1 − r² e^(2iδ))|² of the light, with r = (√ε − 1)/(√ε + 1) and δ = 2π √ε d/λ. The table gives it in %, for the mean permittivity.

| Wavelength (nm) | 5 nm | 20 nm | 50 nm |
| --- | --- | --- | --- |
| 193 | 71.1 | 27.5 | 3.4 |
| 248 | 71.8 | 26.3 | 2.9 |
| 355 | 60.7 | 17.9 | 1.9 |
| 405 | 58.7 | 16.8 | 1.9 |
| 486 | 56.9 | 16.5 | 2.2 |
| 589 | 55.3 | 15.9 | 2.5 |
| 656 | 54.2 | 15.6 | 2.6 |
| 1064 | 53.7 | 15.5 | 3.2 |
| 1550 | 50.6 | 13.7 | 2.9 |
| 2500 | 43.6 | 10.5 | 2.3 |

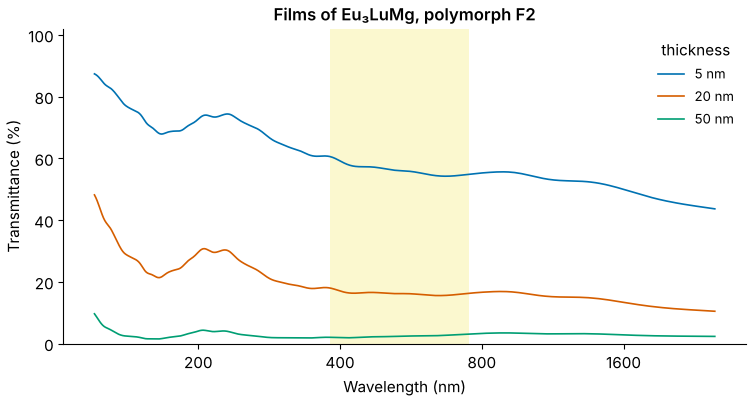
The transmittance of free-standing films of fine grains. Yellow marks the visible range.

### Error bars

Each value was found again on each mesh alone. Its error bar is their standard deviation. The meshes are close to each other, and all have the same count along a₃, so that covers only part of the sampling's error, and not the smearing, the functional or the assumed damping.

|  | Value | 2×2×2 | 3×2×2 | 3×3×2 | ± |
| --- | --- | --- | --- | --- | --- |
| Plasma energy of the free electrons, as a root mean square (eV) | 1.42 | 0.73 | 1.46 | 1.84 | 0.57 |
| Least principal plasma energy (eV) | 0.50 | 0.00 | 0.00 | 0.48 | 0.28 |
| Greatest principal plasma energy (eV) | 2.06 | 1.25 | 2.43 | 2.29 | 0.64 |
| Reflectance at 193 nm (%) | 24.4 | 22.0 | 23.6 | 27.7 | 2.9 |
| Reflectance at 450 nm (%) | 51.0 | 52.4 | 51.3 | 49.2 | 1.6 |
| Reflectance at 589 nm (%) | 54.9 | 57.0 | 52.1 | 55.5 | 2.5 |
| Reflectance at 1550 nm (%) | 70.3 | 72.9 | 68.5 | 69.7 | 2.3 |

### Limits

The filling is smeared by 0.2 eV, which lowers the plasma energy of a band not much wider than that. The error bars don't cover it.

Along an axis with only two k-points symmetry can cancel the velocity, so VASP's plasma energy along it is probably too low, and a value near zero isn't a result.

The plasma energy isn't converged with the k-mesh, and so neither is the infrared.

n, k, α, the loss function and the films use the plain mean of ε, which is rough wherever ε₁ has unlike signs along the axes.
